# Local structure and the atoms' vibrations: Cd5Bi6PbO18F6, polymorph F1

The nominal charges in Cd5Bi6PbO18F6 are Cd +2, Bi +5, Pb +2, O -2 and F -1.

The phonons here are calculated in the learned interatomic potential that was used for the structure search.

Total scattering and X-ray absorption fine structure see distances between atoms, blurred by vibration. Neighbours tend to move together, so the blur is less than their separate motions would give. For two atoms joined by the unit vector d, the mean square relative displacement is σ² = d·U₁·d + d·U₂·d − 2⟨(d·u₁)(d·u₂)⟩, where U is an atom's own mean square displacement and the last term is summed over all the phonons with their phases.

Polymorph F1 is an ensemble of orderings. This covers ordering F1-1 (P1, 36 atoms) and ordering F1-6 (P1, 36 atoms), which stand for 60% and 40% of its weight at 300 K, each for itself and for any uncalculated orderings that are assigned to it.

## Ordering F1-1

The phonons are the learned potential's, from a supercell of 2916 atoms and a mesh of 12×8×6 wave vectors. Distances are those of its static structure, with no thermal expansion.

### Near contacts

Each row is a set of contacts that symmetry makes equal, in the first shell of its two elements. Two elements are listed if their shortest distance is within 1.25 times the larger of their nearest-neighbour distances. A shell ends at the widest gap in their distances that begins within 1.35 times the shortest. σ² is in Å². The last column is the share of the two atoms' separate motion at 300 K that their moving together removes.

| Pair | Length (Å) | In the primitive cell | σ² at 20 K | σ² at 100 K | σ² at 200 K | σ² at 300 K | σ² at 450 K | σ² at 600 K | Correlation |
| --- | --- | --- | --- | --- | --- | --- | --- | --- | --- |
| O–O | 1.205 | 1 | 0.0013 | 0.0013 | 0.0013 | 0.0013 | 0.0013 | 0.0014 | 98% |
| O–O | 1.206 | 1 | 0.0013 | 0.0013 | 0.0013 | 0.0013 | 0.0013 | 0.0014 | 99% |
| Cd–O | 2.153 | 1 | 0.0026 | 0.0028 | 0.0032 | 0.0039 | 0.0052 | 0.0065 | 71% |
| Cd–O | 2.197 | 1 | 0.0028 | 0.0031 | 0.0038 | 0.0048 | 0.0065 | 0.0083 | 67% |
| Cd–O | 2.198 | 1 | 0.0029 | 0.0031 | 0.0039 | 0.0048 | 0.0066 | 0.0084 | 71% |
| Cd–O | 2.213 | 1 | 0.0032 | 0.0035 | 0.0042 | 0.0054 | 0.0073 | 0.0094 | 70% |
| Cd–O | 2.221 | 1 | 0.0034 | 0.0036 | 0.0045 | 0.0058 | 0.0079 | 0.0102 | 70% |
| Cd–O | 2.239 | 1 | 0.0036 | 0.0039 | 0.0050 | 0.0065 | 0.0089 | 0.0116 | 72% |
| Cd–O | 2.252 | 1 | 0.0036 | 0.0039 | 0.0049 | 0.0063 | 0.0087 | 0.0112 | 67% |
| Cd–O | 2.270 | 1 | 0.0032 | 0.0037 | 0.0049 | 0.0063 | 0.0088 | 0.0113 | 57% |
| Cd–O | 2.288 | 1 | 0.0038 | 0.0045 | 0.0063 | 0.0084 | 0.0118 | 0.0154 | 63% |
| Cd–O | 2.290 | 1 | 0.0034 | 0.0039 | 0.0051 | 0.0067 | 0.0094 | 0.0121 | 62% |
| Cd–O | 2.316 | 1 | 0.0036 | 0.0042 | 0.0058 | 0.0077 | 0.0108 | 0.0140 | 61% |
| Cd–O | 2.327 | 1 | 0.0037 | 0.0042 | 0.0056 | 0.0074 | 0.0104 | 0.0134 | 58% |
| Cd–O | 2.329 | 1 | 0.0043 | 0.0048 | 0.0064 | 0.0086 | 0.0121 | 0.0158 | 62% |
| Cd–O | 2.333 | 1 | 0.0036 | 0.0046 | 0.0067 | 0.0090 | 0.0129 | 0.0168 | 54% |
| Cd–O | 2.341 | 1 | 0.0041 | 0.0047 | 0.0063 | 0.0083 | 0.0118 | 0.0153 | 48% |
| Cd–O | 2.366 | 1 | 0.0047 | 0.0054 | 0.0075 | 0.0102 | 0.0145 | 0.0190 | 51% |
| Cd–O | 2.421 | 1 | 0.0048 | 0.0061 | 0.0091 | 0.0126 | 0.0182 | 0.0239 | 42% |
| Cd–O | 2.494 | 1 | 0.0060 | 0.0078 | 0.0120 | 0.0169 | 0.0246 | 0.0325 | 31% |
| Cd–O | 2.509 | 1 | 0.0062 | 0.0085 | 0.0135 | 0.0192 | 0.0280 | 0.0370 | 22% |
| Pb–O | 2.084 | 1 | 0.0023 | 0.0024 | 0.0026 | 0.0030 | 0.0039 | 0.0049 | 80% |
| Pb–O | 2.147 | 1 | 0.0026 | 0.0027 | 0.0033 | 0.0040 | 0.0054 | 0.0068 | 70% |
| Pb–O | 2.180 | 1 | 0.0027 | 0.0029 | 0.0035 | 0.0043 | 0.0058 | 0.0074 | 68% |
| Pb–O | 2.201 | 1 | 0.0030 | 0.0032 | 0.0039 | 0.0049 | 0.0067 | 0.0086 | 66% |
| Pb–O | 2.204 | 1 | 0.0027 | 0.0029 | 0.0035 | 0.0044 | 0.0059 | 0.0076 | 65% |
| Pb–O | 2.242 | 1 | 0.0029 | 0.0032 | 0.0040 | 0.0052 | 0.0071 | 0.0091 | 65% |
| Bi–O | 2.068 | 1 | 0.0022 | 0.0023 | 0.0025 | 0.0028 | 0.0036 | 0.0045 | 79% |
| Bi–O | 2.068 | 1 | 0.0022 | 0.0023 | 0.0025 | 0.0029 | 0.0037 | 0.0046 | 78% |
| Bi–O | 2.075 | 1 | 0.0023 | 0.0024 | 0.0026 | 0.0030 | 0.0039 | 0.0049 | 80% |
| Bi–O | 2.083 | 1 | 0.0022 | 0.0023 | 0.0025 | 0.0030 | 0.0038 | 0.0048 | 74% |
| Bi–O | 2.086 | 1 | 0.0023 | 0.0023 | 0.0025 | 0.0029 | 0.0038 | 0.0047 | 80% |
| Bi–O | 2.094 | 1 | 0.0022 | 0.0022 | 0.0025 | 0.0029 | 0.0036 | 0.0045 | 83% |
| Bi–O | 2.112 | 1 | 0.0023 | 0.0025 | 0.0030 | 0.0036 | 0.0048 | 0.0061 | 83% |
| Bi–O | 2.115 | 1 | 0.0023 | 0.0024 | 0.0027 | 0.0032 | 0.0042 | 0.0053 | 85% |
| Bi–O | 2.125 | 1 | 0.0024 | 0.0025 | 0.0028 | 0.0033 | 0.0043 | 0.0054 | 81% |
| Bi–O | 2.127 | 1 | 0.0024 | 0.0026 | 0.0031 | 0.0038 | 0.0051 | 0.0064 | 74% |
| Bi–O | 2.128 | 1 | 0.0023 | 0.0026 | 0.0033 | 0.0041 | 0.0055 | 0.0070 | 76% |
| Bi–O | 2.142 | 1 | 0.0024 | 0.0025 | 0.0030 | 0.0036 | 0.0048 | 0.0061 | 78% |
| Bi–O | 2.150 | 1 | 0.0024 | 0.0026 | 0.0032 | 0.0039 | 0.0053 | 0.0067 | 75% |
| Bi–O | 2.158 | 1 | 0.0026 | 0.0027 | 0.0032 | 0.0039 | 0.0051 | 0.0065 | 76% |
| Bi–O | 2.171 | 1 | 0.0028 | 0.0032 | 0.0040 | 0.0052 | 0.0071 | 0.0091 | 76% |
| Bi–O | 2.196 | 1 | 0.0028 | 0.0030 | 0.0037 | 0.0046 | 0.0062 | 0.0080 | 78% |
| Bi–O | 2.197 | 1 | 0.0029 | 0.0033 | 0.0043 | 0.0056 | 0.0077 | 0.0100 | 65% |
| Bi–O | 2.206 | 1 | 0.0028 | 0.0031 | 0.0038 | 0.0048 | 0.0065 | 0.0083 | 79% |
| Bi–O | 2.219 | 1 | 0.0032 | 0.0034 | 0.0042 | 0.0053 | 0.0073 | 0.0094 | 63% |
| Bi–O | 2.225 | 1 | 0.0028 | 0.0034 | 0.0045 | 0.0058 | 0.0081 | 0.0104 | 74% |
| Bi–O | 2.255 | 1 | 0.0032 | 0.0035 | 0.0045 | 0.0058 | 0.0080 | 0.0103 | 65% |
| Bi–O | 2.390 | 1 | 0.0040 | 0.0053 | 0.0080 | 0.0110 | 0.0158 | 0.0207 | 40% |
| Bi–O | 2.396 | 1 | 0.0042 | 0.0060 | 0.0092 | 0.0129 | 0.0186 | 0.0245 | 43% |
| Cd–F | 2.085 | 1 | 0.0025 | 0.0026 | 0.0029 | 0.0035 | 0.0046 | 0.0058 | 83% |
| Cd–F | 2.186 | 1 | 0.0031 | 0.0033 | 0.0041 | 0.0053 | 0.0073 | 0.0094 | 79% |
| Cd–F | 2.186 | 1 | 0.0031 | 0.0033 | 0.0041 | 0.0052 | 0.0072 | 0.0093 | 73% |
| Cd–F | 2.231 | 1 | 0.0035 | 0.0037 | 0.0047 | 0.0062 | 0.0086 | 0.0111 | 70% |
| Cd–F | 2.246 | 1 | 0.0035 | 0.0038 | 0.0051 | 0.0067 | 0.0094 | 0.0122 | 71% |
| Cd–F | 2.260 | 1 | 0.0038 | 0.0042 | 0.0056 | 0.0075 | 0.0106 | 0.0138 | 67% |
| Cd–F | 2.262 | 1 | 0.0040 | 0.0043 | 0.0058 | 0.0077 | 0.0109 | 0.0142 | 69% |
| Cd–F | 2.284 | 1 | 0.0040 | 0.0044 | 0.0059 | 0.0080 | 0.0113 | 0.0148 | 61% |
| Cd–F | 2.287 | 1 | 0.0041 | 0.0045 | 0.0062 | 0.0083 | 0.0118 | 0.0154 | 69% |
| Cd–F | 2.416 | 1 | 0.0064 | 0.0092 | 0.0152 | 0.0218 | 0.0321 | 0.0425 | 41% |
| Bi–F | 2.322 | 1 | 0.0040 | 0.0047 | 0.0068 | 0.0093 | 0.0133 | 0.0174 | 56% |
| Bi–F | 2.323 | 1 | 0.0040 | 0.0048 | 0.0069 | 0.0095 | 0.0136 | 0.0179 | 67% |
| Bi–F | 2.436 | 1 | 0.0070 | 0.0116 | 0.0201 | 0.0292 | 0.0432 | 0.0572 | 36% |
| Bi–F | 2.591 | 1 | 0.0059 | 0.0080 | 0.0131 | 0.0187 | 0.0275 | 0.0363 | 36% |
| Bi–F | 2.678 | 1 | 0.0071 | 0.0109 | 0.0187 | 0.0271 | 0.0400 | 0.0531 | 13% |
| Bi–F | 2.766 | 1 | 0.0122 | 0.0308 | 0.0584 | 0.0867 | 0.1294 | 0.1723 | −35% |
| Bi–F | 2.851 | 1 | 0.0050 | 0.0083 | 0.0140 | 0.0202 | 0.0297 | 0.0393 | 17% |
| Bi–F | 2.951 | 1 | 0.0069 | 0.0116 | 0.0203 | 0.0295 | 0.0436 | 0.0578 | 12% |
| Bi–F | 3.000 | 1 | 0.0078 | 0.0138 | 0.0244 | 0.0357 | 0.0529 | 0.0703 | 5% |

Where a shell is narrow, a measurement sees its thermal σ² and the static variance of its lengths added together. By kind, and split at any gap of over 0.2 Å, these are:

| Pair | Contacts in the primitive cell | Mean length (Å) | Static variance (Å²) | Thermal σ² at 20 K (Å²) | At 300 K | Range of lengths (Å) | Range of σ² at 300 K |
| --- | --- | --- | --- | --- | --- | --- | --- |
| O–O | 2 | 1.206 | 0.0000 | 0.0013 | 0.0013 | 1.205 to 1.206 | 0.0013 to 0.0013 |
| Cd–O | 19 | 2.303 | 0.0089 | 0.0039 | 0.0084 | 2.153 to 2.509 | 0.0039 to 0.0192 |
| Pb–O | 6 | 2.176 | 0.0025 | 0.0027 | 0.0043 | 2.084 to 2.242 | 0.0030 to 0.0052 |
| Bi–O | 23 | 2.165 | 0.0077 | 0.0027 | 0.0047 | 2.068 to 2.396 | 0.0028 to 0.0129 |
| Cd–F | 10 | 2.244 | 0.0066 | 0.0038 | 0.0080 | 2.085 to 2.416 | 0.0035 to 0.0218 |
| Bi–F | 9 | 2.658 | 0.0590 | 0.0067 | 0.0295 | 2.322 to 3.000 | 0.0093 to 0.0867 |

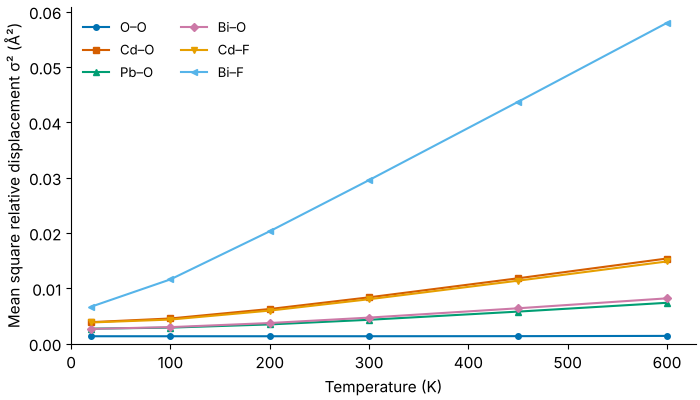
The mean σ² of each kind of near contact in ordering F1-1. A stiff bond has a small value that rises slowly.

### Pair distribution

Every pair within 13.5 Å adds a Gaussian of variance σ² at its distance. With ρᵢⱼ(r) the pairs of two elements per Å and per atom, each counted from both of its atoms, ρ the atoms per Å³ and w an element's weight, G(r) = Σ wᵢ·wⱼ·ρᵢⱼ(r)/(⟨w⟩²·r) − 4πr·ρ. Here ρ = 1/15.203. For X-rays w is taken as the atomic number, and for neutrons it is the natural element's scattering length in pymatgen's table. At 300 K, in 1/Å²:

| r (Å) | X-rays | neutrons |
| --- | --- | --- |
| 1.20 | −0.91 | −0.11 |
| 1.30 | −1.07 | −1.05 |
| 1.40 | −1.16 | −1.16 |
| 1.50 | −1.24 | −1.24 |
| 1.60 | −1.32 | −1.32 |
| 1.70 | −1.41 | −1.41 |
| 1.80 | −1.49 | −1.49 |
| 1.90 | −1.56 | −1.56 |
| 2.00 | −1.02 | −0.67 |
| 2.10 | 1.33 | 3.03 |
| 2.20 | 1.45 | 3.21 |
| 2.30 | 0.10 | 1.10 |
| 2.40 | −1.03 | −0.54 |
| 2.50 | −1.58 | −1.15 |
| 2.60 | −1.76 | −0.89 |
| 2.70 | −1.76 | −0.26 |
| 2.80 | −1.73 | 0.12 |
| 2.90 | −1.73 | 0.45 |
| 3.00 | −1.81 | 0.40 |
| 3.10 | −1.72 | 0.12 |
| 3.20 | −1.08 | −0.06 |
| 3.30 | 0.91 | 0.06 |
| 3.40 | 3.94 | 0.46 |
| 3.50 | 4.18 | 0.34 |
| 3.60 | 2.24 | −0.19 |
| 3.70 | 1.46 | −0.37 |
| 3.80 | 2.47 | −0.10 |
| 3.90 | 2.86 | −0.05 |
| 4.00 | 2.21 | −0.02 |
| 4.10 | 1.52 | 0.32 |
| 4.20 | 1.19 | 0.46 |
| 4.30 | 0.44 | 0.21 |
| 4.40 | −0.77 | −0.20 |
| 4.50 | −1.45 | −0.44 |
| 4.60 | −1.39 | −0.31 |
| 4.70 | −0.98 | 0.06 |
| 4.80 | −0.62 | 0.31 |
| 4.90 | −0.57 | 0.43 |
| 5.00 | −1.06 | 0.27 |
| 5.10 | −1.52 | −0.03 |
| 5.20 | −1.66 | −0.13 |
| 5.30 | −1.55 | −0.05 |
| 5.40 | −0.99 | 0.05 |
| 5.50 | 0.08 | 0.33 |
| 5.60 | 0.54 | 0.50 |
| 5.70 | −0.74 | −0.04 |
| 5.80 | −1.80 | −0.66 |
| 5.90 | −1.61 | −0.74 |
| 6.00 | −1.03 | −0.52 |
| 6.10 | −0.72 | −0.40 |
| 6.20 | −0.64 | −0.47 |
| 6.30 | −0.14 | −0.47 |
| 6.40 | 0.76 | −0.35 |
| 6.50 | 1.61 | −0.13 |
| 6.60 | 2.00 | 0.12 |
| 6.70 | 2.34 | 0.45 |
| 6.80 | 3.21 | 0.89 |
| 6.90 | 3.04 | 1.01 |
| 7.00 | 1.64 | 0.65 |
| 7.10 | 0.63 | 0.23 |
| 7.20 | 0.28 | −0.01 |
| 7.30 | −0.19 | −0.22 |
| 7.40 | −0.82 | −0.34 |
| 7.50 | −1.13 | −0.30 |
| 7.60 | −1.18 | −0.27 |
| 7.70 | −1.34 | −0.26 |
| 7.80 | −1.54 | −0.12 |
| 7.90 | −1.17 | 0.23 |
| 8.00 | −0.63 | 0.53 |

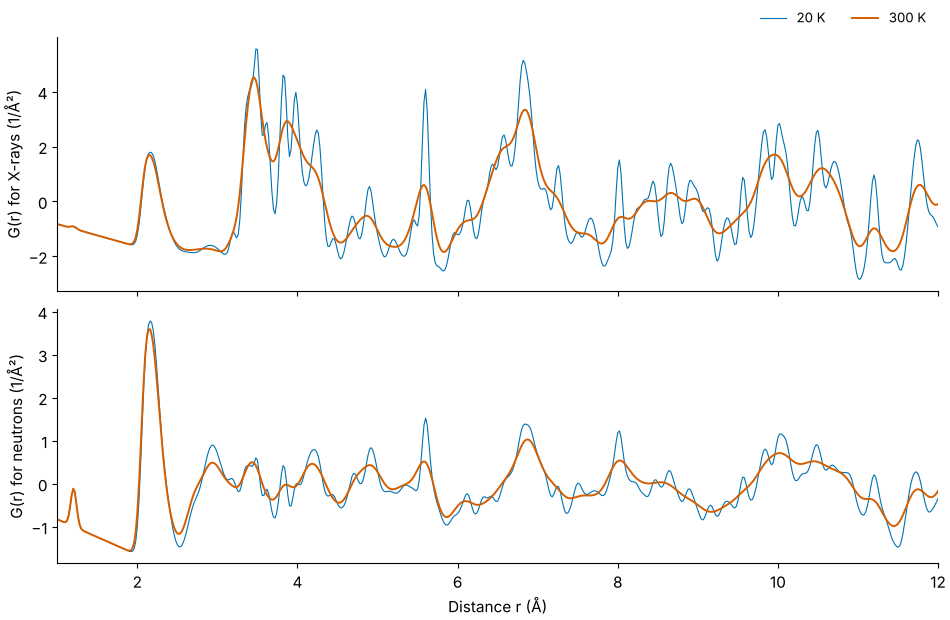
The reduced pair distribution function of ordering F1-1 at 20 and 300 K, weighted for X-rays and for neutrons. The peaks' widths come from harmonic vibration alone, with no instrument's blur.

### Kinetic energies and isotopes

An atom's kinetic energy K is half of its share of every mode's energy, and its mean force constant is its mass times its mean square angular frequency. K exceeds the classical 3kT/2 by an amount that, when hot, goes as the force constant over the mass, so among one element's sites the stiffest draws the heavy isotopes most. Modes too soft to count elsewhere are given their classical energy here. For a nominal isotope one unit heavier than the element's mean mass m, whether or not it has one, ln β = (K/kT − 3/2)/(m + 1), to first order in the mass. For the first site below at 300 K that is (51.709/25.852 − 1.5)/(16.00 + 1) = 29.43×10⁻³. Between two phases at equilibrium the difference of their 1000 ln β is the vibrational part of the fractionation, per thousand. In the heaviest elements the nucleus's size matters more.

| Element | Atoms | Nearest neighbour (Å) | K at 20 K (meV) | K at 300 K | K at 600 K | Force constant (N/m) | 1000 ln β at 300 K | At 600 K |
| --- | --- | --- | --- | --- | --- | --- | --- | --- |
| O | 1 | 2.083 | 37.690 | 51.709 | 84.506 | 181 | 29.43 | 7.91 |
| O | 1 | 2.112 | 36.684 | 51.526 | 84.415 | 179 | 29.01 | 7.80 |
| O | 1 | 2.128 | 38.108 | 52.288 | 84.841 | 190 | 30.74 | 8.29 |
| O | 1 | 2.075 | 37.000 | 50.730 | 83.887 | 164 | 27.20 | 7.20 |
| O | 1 | 2.171 | 38.609 | 51.591 | 84.353 | 176 | 29.16 | 7.73 |
| O | 1 | 2.068 | 36.148 | 50.771 | 83.964 | 167 | 27.29 | 7.29 |
| O | 1 | 2.115 | 37.641 | 51.604 | 84.411 | 178 | 29.19 | 7.80 |
| O | 1 | 1.206 | 31.628 | 57.543 | 90.670 | 404 | 42.70 | 14.92 |
| O | 1 | 2.153 | 41.383 | 53.134 | 85.201 | 198 | 32.67 | 8.70 |
| O | 1 | 1.205 | 34.445 | 58.008 | 90.899 | 410 | 43.76 | 15.18 |
| O | 1 | 2.197 | 36.646 | 50.516 | 83.772 | 161 | 26.71 | 7.07 |
| O | 1 | 1.206 | 31.607 | 57.540 | 90.664 | 404 | 42.69 | 14.91 |
| O | 1 | 2.086 | 39.243 | 52.763 | 85.084 | 196 | 31.82 | 8.57 |
| O | 1 | 2.125 | 38.860 | 51.751 | 84.445 | 179 | 29.52 | 7.84 |
| O | 1 | 2.084 | 35.476 | 50.056 | 83.530 | 155 | 25.66 | 6.80 |
| O | 1 | 2.068 | 36.009 | 50.467 | 83.771 | 161 | 26.60 | 7.07 |
| O | 1 | 2.127 | 35.929 | 50.776 | 83.976 | 167 | 27.30 | 7.30 |
| O | 1 | 1.205 | 33.785 | 58.000 | 90.916 | 411 | 43.74 | 15.20 |
| F | 1 | 2.186 | 25.078 | 44.735 | 80.635 | 94 | 11.52 | 2.98 |
| F | 1 | 2.231 | 24.770 | 44.301 | 80.393 | 86 | 10.68 | 2.74 |
| F | 1 | 2.416 | 17.443 | 41.824 | 79.115 | 47 | 5.89 | 1.51 |
| F | 1 | 2.085 | 21.122 | 43.623 | 80.075 | 77 | 9.37 | 2.44 |
| F | 1 | 2.186 | 20.471 | 43.215 | 79.851 | 70 | 8.58 | 2.22 |
| F | 1 | 2.260 | 18.826 | 42.503 | 79.476 | 58 | 7.20 | 1.86 |
| Cd | 1 | 2.198 | 11.485 | 40.213 | 78.287 | 131 | 0.49 | 0.12 |
| Cd | 1 | 2.153 | 12.394 | 40.537 | 78.456 | 162 | 0.60 | 0.15 |
| Cd | 1 | 2.085 | 12.241 | 40.629 | 78.505 | 171 | 0.63 | 0.16 |
| Cd | 1 | 2.186 | 12.732 | 40.559 | 78.463 | 163 | 0.61 | 0.15 |
| Cd | 1 | 2.197 | 12.792 | 40.530 | 78.448 | 160 | 0.60 | 0.15 |
| Pb | 1 | 2.084 | 12.719 | 40.740 | 78.567 | 336 | 0.36 | 0.09 |
| Bi | 1 | 2.115 | 10.224 | 40.167 | 78.272 | 240 | 0.26 | 0.07 |
| Bi | 1 | 2.112 | 10.379 | 40.132 | 78.254 | 234 | 0.25 | 0.06 |
| Bi | 1 | 2.094 | 10.337 | 40.156 | 78.266 | 238 | 0.25 | 0.07 |
| Bi | 1 | 2.158 | 10.529 | 40.136 | 78.252 | 233 | 0.25 | 0.06 |
| Bi | 1 | 2.068 | 14.787 | 41.564 | 79.008 | 488 | 0.51 | 0.13 |
| Bi | 1 | 2.125 | 10.567 | 40.197 | 78.288 | 245 | 0.26 | 0.07 |

## Ordering F1-6

The phonons are the learned potential's, from a supercell of 2916 atoms and a mesh of 12×8×6 wave vectors. Distances are those of its static structure, with no thermal expansion.

### Near contacts

Each row is a set of contacts that symmetry makes equal, in the first shell of its two elements. Two elements are listed if their shortest distance is within 1.25 times the larger of their nearest-neighbour distances. A shell ends at the widest gap in their distances that begins within 1.35 times the shortest. σ² is in Å². The last column is the share of the two atoms' separate motion at 300 K that their moving together removes.

| Pair | Length (Å) | In the primitive cell | σ² at 20 K | σ² at 100 K | σ² at 200 K | σ² at 300 K | σ² at 450 K | σ² at 600 K | Correlation |
| --- | --- | --- | --- | --- | --- | --- | --- | --- | --- |
| O–O | 1.206 | 1 | 0.0013 | 0.0013 | 0.0013 | 0.0013 | 0.0013 | 0.0014 | 99% |
| O–O | 1.206 | 1 | 0.0013 | 0.0013 | 0.0013 | 0.0013 | 0.0014 | 0.0014 | 98% |
| O–F | 2.578 | 1 | 0.0079 | 0.0094 | 0.0139 | 0.0192 | 0.0277 | 0.0364 | 55% |
| Cd–O | 2.223 | 1 | 0.0030 | 0.0032 | 0.0040 | 0.0050 | 0.0067 | 0.0086 | 67% |
| Cd–O | 2.226 | 1 | 0.0033 | 0.0036 | 0.0045 | 0.0057 | 0.0079 | 0.0102 | 73% |
| Cd–O | 2.239 | 1 | 0.0029 | 0.0033 | 0.0042 | 0.0054 | 0.0074 | 0.0096 | 64% |
| Cd–O | 2.239 | 1 | 0.0030 | 0.0034 | 0.0043 | 0.0055 | 0.0076 | 0.0097 | 63% |
| Cd–O | 2.241 | 1 | 0.0033 | 0.0036 | 0.0044 | 0.0056 | 0.0076 | 0.0098 | 70% |
| Cd–O | 2.243 | 1 | 0.0032 | 0.0035 | 0.0045 | 0.0058 | 0.0080 | 0.0103 | 65% |
| Cd–O | 2.264 | 1 | 0.0032 | 0.0038 | 0.0051 | 0.0068 | 0.0095 | 0.0123 | 64% |
| Cd–O | 2.282 | 1 | 0.0038 | 0.0042 | 0.0054 | 0.0070 | 0.0098 | 0.0127 | 67% |
| Cd–O | 2.287 | 1 | 0.0034 | 0.0038 | 0.0051 | 0.0067 | 0.0093 | 0.0120 | 65% |
| Cd–O | 2.307 | 1 | 0.0041 | 0.0045 | 0.0059 | 0.0078 | 0.0110 | 0.0143 | 61% |
| Cd–O | 2.329 | 1 | 0.0040 | 0.0046 | 0.0062 | 0.0083 | 0.0117 | 0.0153 | 55% |
| Cd–O | 2.346 | 1 | 0.0045 | 0.0053 | 0.0075 | 0.0102 | 0.0145 | 0.0190 | 49% |
| Cd–O | 2.352 | 1 | 0.0044 | 0.0050 | 0.0068 | 0.0091 | 0.0129 | 0.0168 | 55% |
| Cd–O | 2.359 | 1 | 0.0045 | 0.0054 | 0.0076 | 0.0104 | 0.0148 | 0.0194 | 50% |
| Cd–O | 2.359 | 1 | 0.0047 | 0.0055 | 0.0077 | 0.0105 | 0.0150 | 0.0196 | 52% |
| Cd–O | 2.370 | 1 | 0.0044 | 0.0051 | 0.0070 | 0.0095 | 0.0134 | 0.0175 | 44% |
| Cd–O | 2.381 | 1 | 0.0036 | 0.0046 | 0.0067 | 0.0091 | 0.0129 | 0.0169 | 45% |
| Cd–O | 2.404 | 1 | 0.0048 | 0.0058 | 0.0085 | 0.0117 | 0.0168 | 0.0220 | 49% |
| Cd–O | 2.438 | 1 | 0.0052 | 0.0063 | 0.0094 | 0.0129 | 0.0186 | 0.0245 | 40% |
| Pb–O | 2.143 | 1 | 0.0026 | 0.0027 | 0.0032 | 0.0038 | 0.0051 | 0.0065 | 76% |
| Pb–O | 2.167 | 1 | 0.0027 | 0.0028 | 0.0034 | 0.0042 | 0.0056 | 0.0072 | 73% |
| Pb–O | 2.170 | 1 | 0.0028 | 0.0030 | 0.0036 | 0.0045 | 0.0060 | 0.0077 | 68% |
| Pb–O | 2.173 | 1 | 0.0026 | 0.0028 | 0.0034 | 0.0043 | 0.0057 | 0.0073 | 69% |
| Pb–O | 2.176 | 1 | 0.0026 | 0.0028 | 0.0033 | 0.0041 | 0.0054 | 0.0069 | 69% |
| Pb–O | 2.211 | 1 | 0.0031 | 0.0034 | 0.0041 | 0.0053 | 0.0072 | 0.0093 | 63% |
| Bi–O | 2.074 | 1 | 0.0023 | 0.0023 | 0.0025 | 0.0029 | 0.0037 | 0.0047 | 78% |
| Bi–O | 2.076 | 1 | 0.0023 | 0.0023 | 0.0026 | 0.0030 | 0.0038 | 0.0048 | 79% |
| Bi–O | 2.081 | 1 | 0.0023 | 0.0024 | 0.0026 | 0.0030 | 0.0039 | 0.0048 | 78% |
| Bi–O | 2.091 | 1 | 0.0022 | 0.0023 | 0.0026 | 0.0030 | 0.0039 | 0.0049 | 82% |
| Bi–O | 2.098 | 1 | 0.0024 | 0.0025 | 0.0028 | 0.0033 | 0.0043 | 0.0053 | 73% |
| Bi–O | 2.115 | 1 | 0.0024 | 0.0025 | 0.0029 | 0.0035 | 0.0046 | 0.0058 | 75% |
| Bi–O | 2.117 | 1 | 0.0024 | 0.0024 | 0.0027 | 0.0032 | 0.0041 | 0.0052 | 82% |
| Bi–O | 2.120 | 1 | 0.0025 | 0.0027 | 0.0031 | 0.0037 | 0.0049 | 0.0062 | 83% |
| Bi–O | 2.127 | 1 | 0.0025 | 0.0026 | 0.0030 | 0.0037 | 0.0048 | 0.0061 | 81% |
| Bi–O | 2.129 | 1 | 0.0024 | 0.0025 | 0.0029 | 0.0036 | 0.0047 | 0.0059 | 77% |
| Bi–O | 2.130 | 1 | 0.0025 | 0.0026 | 0.0030 | 0.0037 | 0.0049 | 0.0061 | 76% |
| Bi–O | 2.158 | 1 | 0.0027 | 0.0028 | 0.0033 | 0.0040 | 0.0053 | 0.0067 | 72% |
| Bi–O | 2.165 | 1 | 0.0026 | 0.0028 | 0.0034 | 0.0041 | 0.0056 | 0.0071 | 78% |
| Bi–O | 2.170 | 1 | 0.0027 | 0.0029 | 0.0033 | 0.0041 | 0.0054 | 0.0069 | 78% |
| Bi–O | 2.176 | 1 | 0.0025 | 0.0027 | 0.0033 | 0.0041 | 0.0055 | 0.0070 | 74% |
| Bi–O | 2.184 | 1 | 0.0028 | 0.0030 | 0.0036 | 0.0045 | 0.0061 | 0.0077 | 79% |
| Bi–O | 2.205 | 1 | 0.0029 | 0.0033 | 0.0043 | 0.0056 | 0.0078 | 0.0100 | 68% |
| Bi–O | 2.209 | 1 | 0.0031 | 0.0035 | 0.0046 | 0.0059 | 0.0082 | 0.0106 | 73% |
| Bi–O | 2.240 | 1 | 0.0029 | 0.0034 | 0.0047 | 0.0061 | 0.0085 | 0.0110 | 62% |
| Bi–O | 2.268 | 1 | 0.0034 | 0.0040 | 0.0053 | 0.0070 | 0.0098 | 0.0127 | 57% |
| Bi–O | 2.366 | 1 | 0.0047 | 0.0058 | 0.0087 | 0.0120 | 0.0173 | 0.0227 | 39% |
| Bi–O | 2.390 | 1 | 0.0042 | 0.0052 | 0.0076 | 0.0105 | 0.0150 | 0.0197 | 46% |
| Bi–O | 2.502 | 1 | 0.0042 | 0.0059 | 0.0091 | 0.0127 | 0.0183 | 0.0241 | 28% |
| Bi–O | 2.574 | 1 | 0.0044 | 0.0061 | 0.0093 | 0.0130 | 0.0188 | 0.0247 | 39% |
| Bi–O | 2.694 | 1 | 0.0066 | 0.0103 | 0.0174 | 0.0250 | 0.0368 | 0.0487 | 8% |
| Bi–O | 2.700 | 1 | 0.0046 | 0.0065 | 0.0102 | 0.0144 | 0.0208 | 0.0275 | 22% |
| Cd–F | 2.106 | 1 | 0.0027 | 0.0028 | 0.0032 | 0.0039 | 0.0053 | 0.0067 | 82% |
| Cd–F | 2.143 | 1 | 0.0029 | 0.0030 | 0.0035 | 0.0044 | 0.0060 | 0.0077 | 77% |
| Cd–F | 2.150 | 1 | 0.0029 | 0.0030 | 0.0036 | 0.0045 | 0.0062 | 0.0079 | 84% |
| Cd–F | 2.199 | 1 | 0.0033 | 0.0035 | 0.0045 | 0.0058 | 0.0081 | 0.0105 | 72% |
| Cd–F | 2.215 | 1 | 0.0034 | 0.0036 | 0.0046 | 0.0060 | 0.0084 | 0.0108 | 75% |
| Cd–F | 2.229 | 1 | 0.0037 | 0.0040 | 0.0051 | 0.0068 | 0.0095 | 0.0124 | 69% |
| Cd–F | 2.269 | 1 | 0.0040 | 0.0045 | 0.0061 | 0.0082 | 0.0116 | 0.0152 | 69% |
| Cd–F | 2.275 | 1 | 0.0038 | 0.0043 | 0.0058 | 0.0078 | 0.0110 | 0.0144 | 62% |
| Cd–F | 2.316 | 1 | 0.0047 | 0.0055 | 0.0080 | 0.0110 | 0.0159 | 0.0209 | 63% |
| Cd–F | 2.347 | 1 | 0.0047 | 0.0056 | 0.0082 | 0.0113 | 0.0162 | 0.0213 | 49% |
| Bi–F | 2.307 | 1 | 0.0037 | 0.0044 | 0.0063 | 0.0085 | 0.0122 | 0.0160 | 53% |
| Bi–F | 2.430 | 1 | 0.0040 | 0.0049 | 0.0071 | 0.0097 | 0.0140 | 0.0184 | 58% |
| Bi–F | 2.475 | 1 | 0.0058 | 0.0088 | 0.0148 | 0.0212 | 0.0313 | 0.0414 | 34% |
| Bi–F | 2.591 | 1 | 0.0071 | 0.0105 | 0.0179 | 0.0260 | 0.0383 | 0.0508 | 18% |
| Bi–F | 2.661 | 1 | 0.0061 | 0.0083 | 0.0136 | 0.0195 | 0.0286 | 0.0379 | 30% |
| Bi–F | 2.729 | 1 | 0.0060 | 0.0079 | 0.0128 | 0.0183 | 0.0268 | 0.0354 | 40% |
| Bi–F | 2.738 | 1 | 0.0045 | 0.0068 | 0.0112 | 0.0159 | 0.0233 | 0.0308 | 23% |
| Bi–F | 2.966 | 1 | 0.0084 | 0.0163 | 0.0295 | 0.0434 | 0.0645 | 0.0857 | 1% |

Where a shell is narrow, a measurement sees its thermal σ² and the static variance of its lengths added together. By kind, and split at any gap of over 0.2 Å, these are:

| Pair | Contacts in the primitive cell | Mean length (Å) | Static variance (Å²) | Thermal σ² at 20 K (Å²) | At 300 K | Range of lengths (Å) | Range of σ² at 300 K |
| --- | --- | --- | --- | --- | --- | --- | --- |
| O–O | 2 | 1.206 | 0.0000 | 0.0013 | 0.0013 | 1.206 to 1.206 | 0.0013 to 0.0013 |
| O–F | 1 | 2.578 | 0.0000 | 0.0079 | 0.0192 | 2.578 to 2.578 | 0.0192 to 0.0192 |
| Cd–O | 19 | 2.310 | 0.0042 | 0.0039 | 0.0081 | 2.223 to 2.438 | 0.0050 to 0.0129 |
| Pb–O | 6 | 2.173 | 0.0004 | 0.0027 | 0.0044 | 2.143 to 2.211 | 0.0038 to 0.0053 |
| Bi–O | 26 | 2.237 | 0.0334 | 0.0031 | 0.0065 | 2.074 to 2.700 | 0.0029 to 0.0250 |
| Cd–F | 10 | 2.225 | 0.0055 | 0.0036 | 0.0070 | 2.106 to 2.347 | 0.0039 to 0.0113 |
| Bi–F from 2.31 Å | 7 | 2.562 | 0.0228 | 0.0053 | 0.0170 | 2.307 to 2.738 | 0.0085 to 0.0260 |
| Bi–F from 2.97 Å | 1 | 2.966 | 0.0000 | 0.0084 | 0.0434 | 2.966 to 2.966 | 0.0434 to 0.0434 |

### Pair distribution

Every pair within 13.5 Å adds a Gaussian of variance σ² at its distance. With ρᵢⱼ(r) the pairs of two elements per Å and per atom, each counted from both of its atoms, ρ the atoms per Å³ and w an element's weight, G(r) = Σ wᵢ·wⱼ·ρᵢⱼ(r)/(⟨w⟩²·r) − 4πr·ρ. Here ρ = 1/15.125. For X-rays w is taken as the atomic number, and for neutrons it is the natural element's scattering length in pymatgen's table. At 300 K, in 1/Å²:

| r (Å) | X-rays | neutrons |
| --- | --- | --- |
| 1.20 | −0.92 | −0.12 |
| 1.30 | −1.08 | −1.05 |
| 1.40 | −1.16 | −1.16 |
| 1.50 | −1.25 | −1.25 |
| 1.60 | −1.33 | −1.33 |
| 1.70 | −1.41 | −1.41 |
| 1.80 | −1.50 | −1.50 |
| 1.90 | −1.57 | −1.57 |
| 2.00 | −1.17 | −0.90 |
| 2.10 | 1.23 | 2.86 |
| 2.20 | 1.45 | 3.23 |
| 2.30 | 0.01 | 0.98 |
| 2.40 | −0.87 | −0.28 |
| 2.50 | −1.38 | −0.86 |
| 2.60 | −1.59 | −0.70 |
| 2.70 | −1.64 | −0.09 |
| 2.80 | −1.72 | 0.33 |
| 2.90 | −1.81 | 0.39 |
| 3.00 | −1.90 | 0.24 |
| 3.10 | −1.88 | −0.14 |
| 3.20 | −1.27 | −0.46 |
| 3.30 | 0.99 | −0.16 |
| 3.40 | 4.67 | 0.64 |
| 3.50 | 3.54 | 0.37 |
| 3.60 | 2.58 | 0.10 |
| 3.70 | 2.15 | −0.05 |
| 3.80 | 1.65 | −0.27 |
| 3.90 | 1.94 | −0.35 |
| 4.00 | 1.72 | −0.26 |
| 4.10 | 1.32 | 0.15 |
| 4.20 | 1.32 | 0.58 |
| 4.30 | 1.10 | 0.57 |
| 4.40 | 0.35 | 0.20 |
| 4.50 | −0.72 | −0.17 |
| 4.60 | −1.48 | −0.19 |
| 4.70 | −1.55 | 0.11 |
| 4.80 | −1.54 | 0.24 |
| 4.90 | −1.75 | −0.06 |
| 5.00 | −1.67 | −0.35 |
| 5.10 | −1.33 | −0.36 |
| 5.20 | −1.28 | −0.37 |
| 5.30 | −1.26 | −0.26 |
| 5.40 | −0.87 | 0.13 |
| 5.50 | 0.55 | 0.65 |
| 5.60 | 0.99 | 0.56 |
| 5.70 | −0.79 | −0.18 |
| 5.80 | −2.12 | −0.64 |
| 5.90 | −1.94 | −0.60 |
| 6.00 | −0.99 | −0.31 |
| 6.10 | −0.34 | −0.11 |
| 6.20 | 0.36 | 0.02 |
| 6.30 | 0.99 | 0.04 |
| 6.40 | 0.87 | −0.13 |
| 6.50 | 1.02 | −0.12 |
| 6.60 | 1.66 | 0.08 |
| 6.70 | 2.07 | 0.18 |
| 6.80 | 2.23 | 0.27 |
| 6.90 | 2.40 | 0.48 |
| 7.00 | 1.79 | 0.42 |
| 7.10 | 0.86 | 0.09 |
| 7.20 | 0.41 | −0.06 |
| 7.30 | −0.16 | −0.14 |
| 7.40 | −0.65 | −0.15 |
| 7.50 | −0.79 | 0.02 |
| 7.60 | −0.60 | 0.22 |
| 7.70 | −0.57 | 0.15 |
| 7.80 | −1.07 | −0.10 |
| 7.90 | −1.36 | −0.13 |
| 8.00 | −0.98 | 0.12 |

### Kinetic energies and isotopes

An atom's kinetic energy K is half of its share of every mode's energy, and its mean force constant is its mass times its mean square angular frequency. K exceeds the classical 3kT/2 by an amount that, when hot, goes as the force constant over the mass, so among one element's sites the stiffest draws the heavy isotopes most. Modes too soft to count elsewhere are given their classical energy here. For a nominal isotope one unit heavier than the element's mean mass m, whether or not it has one, ln β = (K/kT − 3/2)/(m + 1), to first order in the mass. For the first site below at 300 K that is (50.277/25.852 − 1.5)/(16.00 + 1) = 26.17×10⁻³. Between two phases at equilibrium the difference of their 1000 ln β is the vibrational part of the fractionation, per thousand. In the heaviest elements the nucleus's size matters more.

| Element | Atoms | Nearest neighbour (Å) | K at 20 K (meV) | K at 300 K | K at 600 K | Force constant (N/m) | 1000 ln β at 300 K | At 600 K |
| --- | --- | --- | --- | --- | --- | --- | --- | --- |
| O | 1 | 2.098 | 36.081 | 50.277 | 83.651 | 158 | 26.17 | 6.93 |
| O | 1 | 2.091 | 36.571 | 51.282 | 84.259 | 174 | 28.45 | 7.63 |
| O | 1 | 2.130 | 37.645 | 51.632 | 84.427 | 179 | 29.25 | 7.82 |
| O | 1 | 2.081 | 34.000 | 49.180 | 83.052 | 142 | 23.67 | 6.25 |
| O | 1 | 2.117 | 40.076 | 52.346 | 84.756 | 187 | 30.87 | 8.19 |
| O | 1 | 2.076 | 34.759 | 50.008 | 83.536 | 155 | 25.56 | 6.80 |
| O | 1 | 2.120 | 36.267 | 50.407 | 83.712 | 159 | 26.46 | 7.00 |
| O | 1 | 1.206 | 33.164 | 57.748 | 90.746 | 406 | 43.17 | 15.01 |
| O | 1 | 2.158 | 39.417 | 52.180 | 84.694 | 185 | 30.50 | 8.12 |
| O | 1 | 1.206 | 33.934 | 57.763 | 90.713 | 404 | 43.20 | 14.97 |
| O | 1 | 2.205 | 37.561 | 51.010 | 84.043 | 168 | 27.83 | 7.38 |
| O | 1 | 1.206 | 33.489 | 57.891 | 90.828 | 408 | 43.49 | 15.10 |
| O | 1 | 2.115 | 37.371 | 51.628 | 84.442 | 179 | 29.24 | 7.83 |
| O | 1 | 2.170 | 37.783 | 51.133 | 84.106 | 170 | 28.11 | 7.45 |
| O | 1 | 2.127 | 34.907 | 49.904 | 83.462 | 153 | 25.32 | 6.72 |
| O | 1 | 2.074 | 35.731 | 50.131 | 83.570 | 156 | 25.83 | 6.84 |
| O | 1 | 2.129 | 37.821 | 51.507 | 84.350 | 177 | 28.96 | 7.73 |
| O | 1 | 1.206 | 33.255 | 57.909 | 90.849 | 409 | 43.53 | 15.12 |
| F | 1 | 2.275 | 21.943 | 43.474 | 79.974 | 74 | 9.08 | 2.34 |
| F | 1 | 2.229 | 22.076 | 43.415 | 79.937 | 72 | 8.97 | 2.30 |
| F | 1 | 2.199 | 22.918 | 43.810 | 80.150 | 79 | 9.73 | 2.51 |
| F | 1 | 2.106 | 20.406 | 43.259 | 79.878 | 71 | 8.67 | 2.25 |
| F | 1 | 2.143 | 18.873 | 42.849 | 79.666 | 64 | 7.87 | 2.04 |
| F | 1 | 2.150 | 23.255 | 44.284 | 80.411 | 87 | 10.65 | 2.76 |
| Cd | 1 | 2.199 | 12.747 | 40.557 | 78.463 | 163 | 0.61 | 0.15 |
| Cd | 1 | 2.243 | 11.607 | 40.160 | 78.257 | 126 | 0.47 | 0.12 |
| Cd | 1 | 2.106 | 12.067 | 40.597 | 78.489 | 168 | 0.62 | 0.16 |
| Cd | 1 | 2.143 | 12.552 | 40.514 | 78.440 | 159 | 0.59 | 0.15 |
| Cd | 1 | 2.215 | 12.755 | 40.540 | 78.453 | 161 | 0.60 | 0.15 |
| Pb | 1 | 2.143 | 12.861 | 40.732 | 78.561 | 333 | 0.36 | 0.09 |
| Bi | 1 | 2.127 | 9.556 | 39.976 | 78.172 | 206 | 0.22 | 0.06 |
| Bi | 1 | 2.120 | 10.173 | 40.152 | 78.264 | 237 | 0.25 | 0.07 |
| Bi | 1 | 2.117 | 10.286 | 40.098 | 78.235 | 227 | 0.24 | 0.06 |
| Bi | 1 | 2.091 | 10.409 | 40.158 | 78.266 | 238 | 0.25 | 0.07 |
| Bi | 1 | 2.074 | 14.672 | 41.494 | 78.968 | 474 | 0.50 | 0.13 |
| Bi | 1 | 2.130 | 10.517 | 40.171 | 78.273 | 240 | 0.26 | 0.07 |

## Limits

As a test, six supercells were drawn from the harmonic phonons' own distribution of displacements, with zero-point motion. This is the rms force that the harmonic constants miss in them, as a share of the whole, at the first of 100, 300 and 600 K where it passes 40%. The test's supercell is smaller than the phonons', and has harmonic constants of its own. A large share need not shift an element's mean frequency much.

| T (K) | All atoms of ordering F1-1 | O | F | Cd | Pb | Bi |
| --- | --- | --- | --- | --- | --- | --- |
| 100 | 65% | 70% | 29% | 25% | 22% | 23% |

| T (K) | All atoms of ordering F1-6 | O | F | Cd | Pb | Bi |
| --- | --- | --- | --- | --- | --- | --- |
| 100 | 60% | 67% | 24% | 25% | 21% | 21% |

The motion is harmonic, so the peaks are symmetric. These values have no error bar of their own. The potential has no spins, so magnetic order, its heat capacity and its coupling to the lattice are left out. In ordering F1-1 65% of the rms force at 100 K isn't harmonic, so its values at that temperature and above are rough. In ordering F1-6 60% of the rms force at 100 K isn't harmonic, so its values at that temperature and above are rough. No separate long-range electric term is added to the phonons, so the splitting of longitudinal from transverse optical modes is missing at Γ and rough near it. Neutrons are strongly absorbed by natural Cd, and that absorption is left out.
